# Fermi surface and conduction: La2GaCu10Si5Sb6, polymorph F1

The bands are VASP's, in r²SCAN, with a Hubbard U where the polymorph has one.

La2GaCu10Si5Sb6 is treated as an alloy, with no charges.

## Fermi surface and conduction of La2GaCu10Si5Sb6 (F1)

The values are those of state F1-1, which stands for the polymorph.

The cell, in Å, is the one relaxed in r²SCAN+rVV10, with 24 atoms. Tensors are in its Cartesian frame.

```
    0.0000    -4.1338     0.0000
   -5.7784     2.0669     0.0000
    1.4864     0.0000   -18.2948
```

The density was found in r²SCAN without spin polarisation or U, in VASP, with plane waves to 500 eV on an 8×8×2 mesh. The levels were then calculated on an 18×18×4 mesh, at 353 distinct points, and BoltzTraP2's Fourier series carried them to a 125×99×27 one. All that took 11682 s on 16 CPUs (AMD EPYC). These are the levels of the 8 bands that come nearest to the Fermi level, in eV from VASP's value of it, at the 120 points where one is nearest.

| k | Band 123 | Band 124 | Band 125 | Band 126 | Band 127 | Band 128 | Band 129 | Band 130 |
| --- | --- | --- | --- | --- | --- | --- | --- | --- |
| (0.333, −0.444, 0.25) | −1.639 | −1.363 | −1.159 | −0.943 | −0.739 | −0.468 | 0.000 | 0.441 |
| (0.056, 0.167, 0.25) | −0.767 | −0.453 | −0.340 | −0.056 | −0.001 | 0.162 | 0.409 | 0.568 |
| (0.056, 0.222, 0) | −0.757 | −0.392 | −0.123 | −0.002 | 0.171 | 0.306 | 0.515 | 0.598 |
| (0.5, 0, 0.25) | −1.883 | −1.545 | −1.441 | −1.198 | −1.007 | −0.501 | −0.002 | 0.193 |
| (0.222, −0.389, 0.25) | −1.230 | −0.856 | −0.749 | −0.630 | −0.470 | −0.002 | 0.426 | 0.533 |
| (−0.444, 0.222, 0.5) | −1.969 | −1.836 | −1.767 | −1.225 | −1.046 | −0.264 | −0.002 | 0.426 |
| (0.111, 0.444, 0.5) | −0.480 | −0.458 | −0.375 | −0.049 | 0.002 | 0.178 | 0.415 | 0.513 |
| (0.5, 0.056, 0.25) | −1.870 | −1.597 | −1.486 | −1.209 | −0.914 | −0.554 | 0.003 | 0.213 |
| (0.278, 0.333, 0.25) | −1.211 | −1.042 | −0.877 | −0.617 | −0.316 | −0.148 | −0.003 | 0.295 |
| (0.444, 0.111, 0) | −1.802 | −1.520 | −1.501 | −1.217 | −0.840 | −0.436 | 0.004 | 0.262 |
| (0.222, 0.167, 0) | −1.119 | −1.024 | −0.742 | −0.580 | −0.459 | −0.004 | 0.406 | 0.532 |
| (0, 0.333, 0) | −0.359 | −0.255 | 0.004 | 0.085 | 0.190 | 0.309 | 0.561 | 0.623 |
| (0.333, 0.167, 0.5) | −1.452 | −1.233 | −1.068 | −1.022 | −0.776 | −0.352 | −0.004 | 0.444 |
| (0.278, 0.333, 0) | −1.191 | −1.082 | −0.935 | −0.727 | −0.210 | 0.005 | 0.103 | 0.381 |
| (0.333, 0.444, 0.25) | −1.411 | −1.245 | −1.197 | −0.989 | −0.521 | −0.156 | −0.005 | 0.405 |
| (0.5, 0.056, 0.5) | −1.970 | −1.510 | −1.440 | −1.225 | −0.951 | −0.392 | 0.005 | 0.119 |
| (0, 0.056, 0.25) | −0.632 | −0.579 | −0.435 | −0.411 | 0.006 | 0.151 | 0.213 | 0.417 |
| (0.389, 0.111, 0) | −1.740 | −1.556 | −1.329 | −1.020 | −0.759 | −0.412 | −0.007 | 0.256 |
| (0.333, 0.167, 0.25) | −1.468 | −1.358 | −1.076 | −0.917 | −0.658 | −0.289 | −0.007 | 0.448 |
| (0.056, −0.389, 0.25) | −0.382 | −0.343 | −0.235 | −0.007 | 0.121 | 0.326 | 0.555 | 0.653 |
| (0.333, 0.222, 0.25) | −1.456 | −1.315 | −1.085 | −0.763 | −0.631 | −0.264 | −0.008 | 0.474 |
| (0.389, 0.389, 0.25) | −1.633 | −1.485 | −1.321 | −1.112 | −0.637 | −0.203 | −0.008 | 0.387 |
| (0.5, 0.389, 0.25) | −1.947 | −1.584 | −1.474 | −1.221 | −0.998 | −0.315 | −0.008 | 0.191 |
| (0.167, 0.278, 0.5) | −0.856 | −0.767 | −0.489 | −0.176 | −0.008 | 0.188 | 0.366 | 0.610 |
| (0.056, 0.333, 0) | −0.549 | −0.256 | −0.084 | 0.009 | 0.143 | 0.384 | 0.579 | 0.645 |
| (0.056, 0.278, 0.25) | −0.656 | −0.351 | −0.135 | 0.009 | 0.225 | 0.369 | 0.510 | 0.711 |
| (0, 0.5, 0.25) | −0.357 | −0.213 | −0.099 | 0.009 | 0.204 | 0.374 | 0.389 | 0.717 |
| (0, 0.222, 0) | −0.647 | −0.273 | −0.070 | −0.010 | 0.149 | 0.230 | 0.387 | 0.487 |
| (0.389, 0.167, 0.25) | −1.678 | −1.447 | −1.294 | −0.939 | −0.773 | −0.343 | −0.010 | 0.380 |
| (0.333, 0.278, 0.25) | −1.394 | −1.345 | −1.042 | −0.790 | −0.486 | −0.256 | 0.010 | 0.337 |
| (0.167, 0.167, 0) | −0.990 | −0.815 | −0.658 | −0.408 | −0.158 | 0.011 | 0.546 | 0.700 |
| (0.222, 0.5, 0.25) | −1.044 | −0.723 | −0.659 | −0.470 | −0.220 | −0.011 | 0.178 | 0.638 |
| (0.056, 0.222, 0.25) | −0.735 | −0.375 | −0.251 | −0.012 | 0.089 | 0.324 | 0.462 | 0.664 |
| (0, 0.389, 0.25) | −0.379 | −0.221 | −0.074 | −0.012 | 0.241 | 0.332 | 0.546 | 0.728 |
| (0.056, 0.444, 0.5) | −0.391 | −0.251 | −0.220 | 0.012 | 0.064 | 0.140 | 0.515 | 0.638 |
| (0.167, 0.333, 0.25) | −0.860 | −0.609 | −0.494 | −0.200 | 0.013 | 0.145 | 0.398 | 0.580 |
| (0.444, 0.389, 0.25) | −1.831 | −1.550 | −1.468 | −1.175 | −0.854 | −0.267 | −0.013 | 0.267 |
| (0.167, −0.278, 0.25) | −0.989 | −0.883 | −0.800 | −0.525 | −0.385 | −0.013 | 0.327 | 0.735 |
| (0, 0.222, 0.5) | −0.547 | −0.498 | −0.171 | 0.013 | 0.015 | 0.307 | 0.325 | 0.368 |
| (0, 0.444, 0) | −0.349 | −0.133 | −0.106 | 0.014 | 0.272 | 0.359 | 0.471 | 0.565 |
| (0.056, 0.056, 0.5) | −0.824 | −0.718 | −0.612 | −0.377 | 0.014 | 0.135 | 0.347 | 0.456 |
| (0.111, 0.111, 0.5) | −0.870 | −0.721 | −0.584 | −0.376 | −0.177 | 0.014 | 0.341 | 0.626 |
| (0.333, 0.222, 0.5) | −1.456 | −1.202 | −1.014 | −0.938 | −0.697 | −0.312 | 0.014 | 0.452 |
| (−0.056, 0, 0.25) | −0.947 | −0.720 | −0.572 | −0.369 | −0.015 | 0.146 | 0.363 | 0.432 |
| (−0.444, 0.333, 0.25) | −1.977 | −1.719 | −1.468 | −1.258 | −1.083 | −0.286 | 0.015 | 0.295 |
| (−0.444, 0.167, 0.5) | −1.955 | −1.800 | −1.716 | −1.261 | −0.998 | −0.295 | 0.015 | 0.411 |
| (0.333, 0.111, 0) | −1.607 | −1.397 | −1.150 | −0.898 | −0.731 | −0.284 | 0.016 | 0.295 |
| (0.111, 0.278, 0) | −0.701 | −0.506 | −0.267 | 0.016 | 0.120 | 0.353 | 0.523 | 0.663 |
| (0.444, 0.056, 0.25) | −1.922 | −1.504 | −1.380 | −1.151 | −0.900 | −0.451 | −0.016 | 0.226 |
| (0.111, 0.5, 0.25) | −0.564 | −0.467 | −0.345 | −0.112 | 0.016 | 0.264 | 0.328 | 0.606 |
| (0.056, 0, 0.5) | −0.915 | −0.727 | −0.619 | −0.398 | −0.016 | 0.086 | 0.355 | 0.464 |
| (0.5, 0.167, 0.5) | −1.964 | −1.690 | −1.503 | −1.239 | −0.911 | −0.195 | 0.017 | 0.250 |
| (0.278, 0.333, 0.5) | −1.149 | −0.995 | −0.773 | −0.608 | −0.462 | −0.278 | −0.017 | 0.265 |
| (0, 0.167, 0.25) | −0.583 | −0.437 | −0.205 | −0.101 | −0.018 | 0.194 | 0.320 | 0.349 |
| (0.056, 0.389, 0.25) | −0.465 | −0.319 | −0.164 | −0.018 | 0.162 | 0.374 | 0.529 | 0.629 |
| (−0.444, 0.389, 0.25) | −1.987 | −1.607 | −1.445 | −1.206 | −1.015 | −0.335 | −0.018 | 0.187 |
| (0.111, −0.167, 0.25) | −1.082 | −0.895 | −0.574 | −0.414 | −0.268 | 0.018 | 0.313 | 0.645 |
| (0, 0.056, 0) | −0.641 | −0.589 | −0.484 | −0.235 | 0.019 | 0.142 | 0.163 | 0.360 |
| (0.333, 0.111, 0.25) | −1.510 | −1.417 | −1.168 | −0.940 | −0.740 | −0.338 | 0.019 | 0.310 |
| (0.111, 0.389, 0.25) | −0.650 | −0.517 | −0.273 | 0.019 | 0.095 | 0.206 | 0.424 | 0.580 |
| (−0.444, 0.056, 0.5) | −1.946 | −1.652 | −1.481 | −1.248 | −0.939 | −0.410 | 0.019 | 0.208 |
| (0.444, 0.056, 0) | −1.785 | −1.591 | −1.458 | −1.179 | −0.905 | −0.535 | −0.020 | 0.248 |
| (0.333, 0.111, 0.5) | −1.450 | −1.397 | −1.151 | −0.995 | −0.818 | −0.479 | 0.020 | 0.416 |
| (0.333, 0.389, 0.25) | −1.344 | −1.266 | −1.148 | −0.961 | −0.461 | −0.140 | 0.021 | 0.387 |
| (0.5, 0.111, 0.5) | −1.944 | −1.619 | −1.442 | −1.242 | −0.935 | −0.293 | 0.021 | 0.144 |
| (0.056, 0.278, 0.5) | −0.674 | −0.371 | −0.114 | 0.021 | 0.171 | 0.385 | 0.417 | 0.667 |
| (0.333, 0.167, 0) | −1.549 | −1.411 | −1.135 | −0.849 | −0.591 | −0.222 | 0.022 | 0.320 |
| (0, 0.389, 0) | −0.284 | −0.226 | −0.101 | 0.022 | 0.285 | 0.334 | 0.486 | 0.662 |
| (0.389, 0, 0.25) | −1.824 | −1.574 | −1.388 | −1.100 | −0.979 | −0.358 | 0.022 | 0.197 |
| (0.111, 0.333, 0.5) | −0.747 | −0.468 | −0.326 | −0.022 | 0.159 | 0.257 | 0.479 | 0.615 |
| (0.111, 0.056, 0) | −0.985 | −0.925 | −0.535 | −0.429 | −0.133 | −0.024 | 0.343 | 0.563 |
| (0.056, 0.333, 0.25) | −0.556 | −0.312 | −0.082 | −0.024 | 0.178 | 0.426 | 0.552 | 0.670 |
| (0.5, 0, 0) | −1.765 | −1.587 | −1.513 | −1.271 | −0.959 | −0.571 | −0.025 | 0.253 |
| (0.444, 0.111, 0.25) | −1.840 | −1.539 | −1.413 | −1.098 | −0.856 | −0.456 | 0.025 | 0.243 |
| (0.222, −0.444, 0.25) | −1.173 | −0.750 | −0.638 | −0.564 | −0.357 | 0.025 | 0.306 | 0.639 |
| (0.167, 0.389, 0.5) | −0.733 | −0.662 | −0.398 | −0.193 | −0.086 | 0.025 | 0.353 | 0.476 |
| (0.167, 0.167, 0.25) | −1.023 | −0.819 | −0.685 | −0.383 | −0.197 | −0.026 | 0.395 | 0.542 |
| (0.278, 0.389, 0.25) | −1.103 | −1.002 | −0.936 | −0.725 | −0.277 | −0.098 | 0.026 | 0.296 |
| (0.278, 0.5, 0.25) | −1.298 | −1.056 | −0.890 | −0.733 | −0.378 | −0.157 | 0.026 | 0.556 |
| (0.444, 0.056, 0.5) | −1.886 | −1.419 | −1.350 | −1.254 | −0.958 | −0.432 | −0.026 | 0.219 |
| (0.111, 0.167, 0.5) | −0.852 | −0.584 | −0.486 | −0.274 | −0.026 | 0.183 | 0.364 | 0.644 |
| (0.5, 0.222, 0.5) | −1.982 | −1.727 | −1.605 | −1.183 | −0.915 | −0.105 | −0.026 | 0.311 |
| (0.111, 0.111, 0) | −1.002 | −0.833 | −0.462 | −0.308 | −0.027 | 0.036 | 0.394 | 0.665 |
| (0.111, 0.167, 0) | −0.920 | −0.699 | −0.380 | −0.188 | 0.027 | 0.186 | 0.434 | 0.732 |
| (0, 0.444, 0.25) | −0.380 | −0.170 | −0.132 | 0.027 | 0.252 | 0.324 | 0.437 | 0.738 |
| (0.444, 0.167, 0.5) | −1.845 | −1.573 | −1.346 | −1.150 | −0.865 | −0.257 | −0.027 | 0.258 |
| (0.056, 0, 0.25) | −0.804 | −0.694 | −0.537 | −0.393 | −0.028 | 0.073 | 0.305 | 0.395 |
| (0.389, 0.056, 0) | −1.812 | −1.544 | −1.334 | −1.029 | −0.891 | −0.474 | −0.029 | 0.250 |
| (0.056, 0.444, 0) | −0.385 | −0.280 | −0.131 | −0.029 | 0.153 | 0.301 | 0.463 | 0.621 |
| (0.333, 0.333, 0.25) | −1.374 | −1.257 | −1.090 | −0.876 | −0.398 | −0.234 | 0.029 | 0.319 |
| (0.167, 0.278, 0) | −0.792 | −0.688 | −0.440 | −0.253 | 0.030 | 0.141 | 0.481 | 0.736 |
| (0.111, 0.333, 0.25) | −0.767 | −0.407 | −0.325 | 0.030 | 0.156 | 0.291 | 0.519 | 0.619 |
| (0, 0.111, 0.25) | −0.602 | −0.473 | −0.345 | −0.294 | −0.031 | 0.168 | 0.308 | 0.345 |
| (−0.444, 0.278, 0.25) | −1.969 | −1.794 | −1.584 | −1.324 | −1.047 | −0.273 | 0.031 | 0.426 |
| (0.5, 0, 0.5) | −1.992 | −1.458 | −1.378 | −1.290 | −0.943 | −0.441 | 0.031 | 0.117 |
| (0.056, 0.111, 0.5) | −0.735 | −0.635 | −0.536 | −0.296 | 0.031 | 0.180 | 0.374 | 0.483 |
| (0.389, 0.278, 0.5) | −1.592 | −1.576 | −1.189 | −0.984 | −0.601 | −0.208 | −0.031 | 0.356 |
| (0.056, 0.444, 0.25) | −0.427 | −0.281 | −0.171 | −0.032 | 0.182 | 0.256 | 0.442 | 0.677 |
| (0.444, 0.444, 0.25) | −1.789 | −1.493 | −1.403 | −1.232 | −0.998 | −0.322 | −0.033 | 0.232 |
| (0.5, 0.444, 0.25) | −1.915 | −1.525 | −1.449 | −1.203 | −1.058 | −0.369 | −0.033 | 0.165 |
| (0, −0.222, 0.25) | −0.612 | −0.382 | −0.241 | −0.033 | 0.122 | 0.334 | 0.388 | 0.457 |
| (0.056, 0.333, 0.5) | −0.551 | −0.340 | −0.136 | −0.033 | 0.190 | 0.357 | 0.530 | 0.594 |
| (0, 0.5, 0.5) | −0.282 | −0.218 | −0.099 | −0.046 | 0.033 | 0.359 | 0.486 | 0.738 |
| (0.5, 0.056, 0) | −1.817 | −1.589 | −1.500 | −1.280 | −0.968 | −0.522 | −0.034 | 0.262 |
| (0, 0.333, 0.25) | −0.338 | −0.335 | −0.034 | 0.130 | 0.155 | 0.318 | 0.606 | 0.617 |
| (0.056, 0.389, 0.5) | −0.450 | −0.355 | −0.219 | −0.034 | 0.107 | 0.308 | 0.522 | 0.616 |
| (0.111, 0.444, 0.25) | −0.504 | −0.449 | −0.350 | −0.103 | 0.035 | 0.247 | 0.358 | 0.546 |
| (0.444, 0.5, 0.25) | −1.749 | −1.524 | −1.423 | −1.240 | −1.009 | −0.486 | −0.035 | 0.242 |
| (0.056, −0.278, 0.25) | −0.547 | −0.432 | −0.201 | −0.035 | 0.161 | 0.364 | 0.457 | 0.617 |
| (0, 0, 0) | −0.615 | −0.588 | −0.506 | −0.334 | 0.036 | 0.080 | 0.120 | 0.376 |
| (0.389, 0.444, 0.25) | −1.654 | −1.406 | −1.321 | −1.189 | −0.769 | −0.241 | −0.036 | 0.338 |
| (−0.444, 0.056, 0) | −1.916 | −1.593 | −1.501 | −1.267 | −1.019 | −0.537 | 0.037 | 0.272 |
| (0.167, −0.444, 0.25) | −0.862 | −0.559 | −0.431 | −0.311 | −0.037 | 0.199 | 0.398 | 0.743 |
| (0.444, 0.222, 0.5) | −1.838 | −1.645 | −1.381 | −1.131 | −0.777 | −0.169 | 0.037 | 0.278 |
| (0.056, 0, 0) | −0.854 | −0.620 | −0.542 | −0.366 | −0.038 | 0.120 | 0.364 | 0.424 |
| (0.056, 0.056, 0) | −0.784 | −0.748 | −0.446 | −0.252 | 0.038 | 0.181 | 0.341 | 0.439 |
| (0.389, 0.111, 0.25) | −1.742 | −1.435 | −1.267 | −1.054 | −0.793 | −0.363 | −0.038 | 0.331 |
| (0, 0, 0.25) | −0.803 | −0.651 | −0.432 | −0.386 | 0.039 | 0.159 | 0.162 | 0.478 |
| (0.222, 0.389, 0.25) | −0.982 | −0.737 | −0.643 | −0.464 | −0.172 | −0.039 | 0.119 | 0.335 |
| (0.111, −0.444, 0.25) | −0.539 | −0.440 | −0.357 | −0.067 | 0.040 | 0.317 | 0.423 | 0.641 |

For the density VASP printed:

```
       N       E                     dE             d eps       ncg     rms          rms(c)
DAV:   1    -0.395153725881E+03   -0.39515E+03   -0.18911E+01 23104   0.964E+01    0.406E+01
DAV:   2    -0.578433229181E+03   -0.18328E+03   -0.42174E+02 24720   0.550E+02    0.207E+02
DAV:   3    -0.471887340987E+03    0.10655E+03   -0.26591E+02 26544   0.178E+02    0.120E+02
DAV:   4    -0.439118175140E+03    0.32769E+02   -0.50591E+01 26536   0.789E+01    0.102E+02
DAV:   5    -0.426544168914E+03    0.12574E+02   -0.11207E+01 26544   0.321E+01    0.832E+01
DAV:   6    -0.399658957116E+03    0.26885E+02   -0.33101E+01 22440   0.812E+01    0.624E+01
DAV:   7    -0.389351951846E+03    0.10307E+02   -0.33685E+01 24482   0.641E+01    0.319E+01
DAV:   8    -0.385635017700E+03    0.37169E+01   -0.17922E+01 24344   0.473E+01    0.285E+01
DAV:   9    -0.383187159429E+03    0.24479E+01   -0.11685E+01 24344   0.354E+01    0.181E+01
DAV:  10    -0.382411956452E+03    0.77520E+00   -0.57218E+00 23712   0.287E+01    0.151E+01
DAV:  11    -0.382234218130E+03    0.17774E+00   -0.28927E+00 25000   0.166E+01    0.129E+01
DAV:  12    -0.382458738702E+03   -0.22452E+00   -0.18405E+00 26536   0.948E+00    0.108E+01
DAV:  13    -0.382533091912E+03   -0.74353E-01   -0.54166E-01 26536   0.614E+00    0.963E+00
DAV:  14    -0.382520546239E+03    0.12546E-01   -0.16007E-01 26480   0.368E+00    0.912E+00
DAV:  15    -0.382529317494E+03   -0.87713E-02   -0.51568E-02 25512   0.200E+00    0.866E+00
DAV:  16    -0.382584168658E+03   -0.54851E-01   -0.20987E-02 23368   0.221E+00    0.921E+00
DAV:  17    -0.382209436755E+03    0.37473E+00   -0.59911E-01 22592   0.143E+01    0.509E+00
DAV:  18    -0.382163403145E+03    0.46034E-01   -0.88476E-01 24888   0.887E+00    0.992E+00
DAV:  19    -0.382037627502E+03    0.12578E+00   -0.54296E-01 24860   0.765E+00    0.115E+01
DAV:  20    -0.382017986172E+03    0.19641E-01   -0.19825E-01 26232   0.318E+00    0.110E+01
DAV:  21    -0.382120178963E+03   -0.10219E+00   -0.68343E-02 21536   0.368E+00    0.130E+01
DAV:  22    -0.382005906094E+03    0.11427E+00   -0.44314E-02 22480   0.368E+00    0.103E+01
DAV:  23    -0.381858002079E+03    0.14790E+00   -0.14821E-01 23376   0.708E+00    0.656E+00
DAV:  24    -0.381847775390E+03    0.10227E-01   -0.23841E-01 25496   0.468E+00    0.491E+00
DAV:  25    -0.381861882380E+03   -0.14107E-01   -0.17101E-01 26408   0.267E+00    0.495E+00
DAV:  26    -0.381863235304E+03   -0.13529E-02   -0.23504E-02 24288   0.125E+00    0.536E+00
DAV:  27    -0.381863360065E+03   -0.12476E-03   -0.12796E-02 20992   0.211E+00    0.436E+00
DAV:  28    -0.381827862122E+03    0.35498E-01   -0.18712E-02 21736   0.242E+00    0.531E+00
DAV:  29    -0.381756697385E+03    0.71165E-01   -0.66157E-02 22392   0.466E+00    0.344E+00
DAV:  30    -0.381752399570E+03    0.42978E-02   -0.14043E-01 26032   0.232E+00    0.270E+00
DAV:  31    -0.381753911288E+03   -0.15117E-02   -0.35641E-02 22872   0.178E+00    0.273E+00
DAV:  32    -0.381754776592E+03   -0.86530E-03   -0.67397E-03 22736   0.804E-01    0.278E+00
DAV:  33    -0.381757211288E+03   -0.24347E-02   -0.31419E-03 22584   0.708E-01    0.267E+00
DAV:  34    -0.381757597843E+03   -0.38656E-03   -0.28408E-03 22152   0.360E-01    0.280E+00
DAV:  35    -0.381756546228E+03    0.10516E-02   -0.69023E-04 18888   0.307E-01    0.276E+00
DAV:  36    -0.381761207287E+03   -0.46611E-02   -0.56022E-03 17184   0.159E+00    0.286E+00
DAV:  37    -0.381765828637E+03   -0.46213E-02   -0.88479E-03 22736   0.786E-01    0.270E+00
DAV:  38    -0.381762581224E+03    0.32474E-02   -0.28630E-03 17992   0.851E-01    0.273E+00
DAV:  39    -0.381759173509E+03    0.34077E-02   -0.84728E-04 18112   0.540E-01    0.272E+00
DAV:  40    -0.381752149061E+03    0.70244E-02   -0.48299E-03 19288   0.143E+00    0.279E+00
DAV:  41    -0.381749965010E+03    0.21841E-02   -0.14164E-02 22984   0.117E+00    0.308E+00
DAV:  42    -0.381750804403E+03   -0.83939E-03   -0.82516E-03 20704   0.703E-01    0.296E+00
DAV:  43    -0.381750970934E+03   -0.16653E-03   -0.13742E-03 18688   0.347E-01    0.304E+00
DAV:  44    -0.381751060680E+03   -0.89746E-04   -0.54863E-04 16208   0.246E-01    0.300E+00
DAV:  45    -0.381750975101E+03    0.85579E-04   -0.30874E-04 14584   0.256E-01    0.292E+00
DAV:  46    -0.381750773951E+03    0.20115E-03   -0.61991E-04 17272   0.258E-01    0.277E+00
DAV:  47    -0.381750730333E+03    0.43618E-04   -0.12698E-03 18808   0.690E-01    0.277E+00
DAV:  48    -0.381750770369E+03   -0.40036E-04   -0.21245E-03 20816   0.280E-01    0.262E+00
DAV:  49    -0.381750808353E+03   -0.37984E-04   -0.13485E-04 11688   0.169E-01    0.259E+00
DAV:  50    -0.381750057940E+03    0.75041E-03   -0.44681E-04 14944   0.367E-01    0.226E+00
DAV:  51    -0.381749818962E+03    0.23898E-03   -0.40226E-04 15280   0.190E-01    0.210E+00
DAV:  52    -0.381749732550E+03    0.86412E-04   -0.12849E-04 11392   0.197E-01    0.204E+00
DAV:  53    -0.381749476568E+03    0.25598E-03   -0.30032E-04 13312   0.248E-01    0.181E+00
DAV:  54    -0.381749324517E+03    0.15205E-03   -0.49866E-04 15056   0.209E-01    0.158E+00
DAV:  55    -0.381749150510E+03    0.17401E-03   -0.17422E-04 11864   0.156E-01    0.143E+00
DAV:  56    -0.381748958972E+03    0.19154E-03   -0.38386E-04 13880   0.181E-01    0.125E+00
DAV:  57    -0.381748968921E+03   -0.99494E-05   -0.11489E-03 20416   0.401E-01    0.777E-01
DAV:  58    -0.381748792220E+03    0.17670E-03   -0.72812E-04 17088   0.278E-01    0.486E-01
DAV:  59    -0.381748625746E+03    0.16647E-03   -0.19322E-04 12104   0.210E-01    0.231E-01
DAV:  60    -0.381748563987E+03    0.61758E-04   -0.58628E-04 16472   0.221E-01    0.973E-02
DAV:  61    -0.381748559688E+03    0.42995E-05   -0.19326E-04 10880   0.178E-01    0.148E-01
DAV:  62    -0.381748620998E+03   -0.61311E-04   -0.58124E-04 13984   0.248E-01    0.282E-01
DAV:  63    -0.381748651710E+03   -0.30711E-04   -0.27548E-04 12576   0.195E-01    0.240E-01
DAV:  64    -0.381748643999E+03    0.77106E-05   -0.68116E-05  9456   0.164E-01    0.252E-01
DAV:  65    -0.381748620824E+03    0.23175E-04   -0.45392E-05  8744   0.154E-01    0.189E-01
DAV:  66    -0.381748607465E+03    0.13360E-04   -0.36274E-05  8832   0.119E-01    0.137E-01
DAV:  67    -0.381748604354E+03    0.31104E-05   -0.21679E-04 12216   0.279E-01    0.145E-01
DAV:  68    -0.381748616968E+03   -0.12614E-04   -0.73158E-05 10112   0.141E-01    0.153E-01
DAV:  69    -0.381748617774E+03   -0.80597E-06   -0.36093E-05  8720   0.103E-01
   1 F= -.38174862E+03 E0= -.38172834E+03  d E =-.405500E-01
```

### The Fermi surface

Counting the electrons on the fine mesh at 300 K puts the Fermi level −6 meV from VASP's. The sheets are:

| Band | Share of the zone filled | States per eV and cell | Speed (10⁶ m/s) | Width (eV) |
| --- | --- | --- | --- | --- |
| 125 | 0.996 | 0.180 | 0.29 | 1.82 |
| 126 | 0.940 | 1.63 | 0.25 | 1.69 |
| 127 | 0.781 | 1.41 | 0.41 | 1.44 |
| 128 | 0.667 | 1.15 | 0.48 | 1.11 |
| 129 | 0.116 | 3.51 | 0.21 | 0.71 |

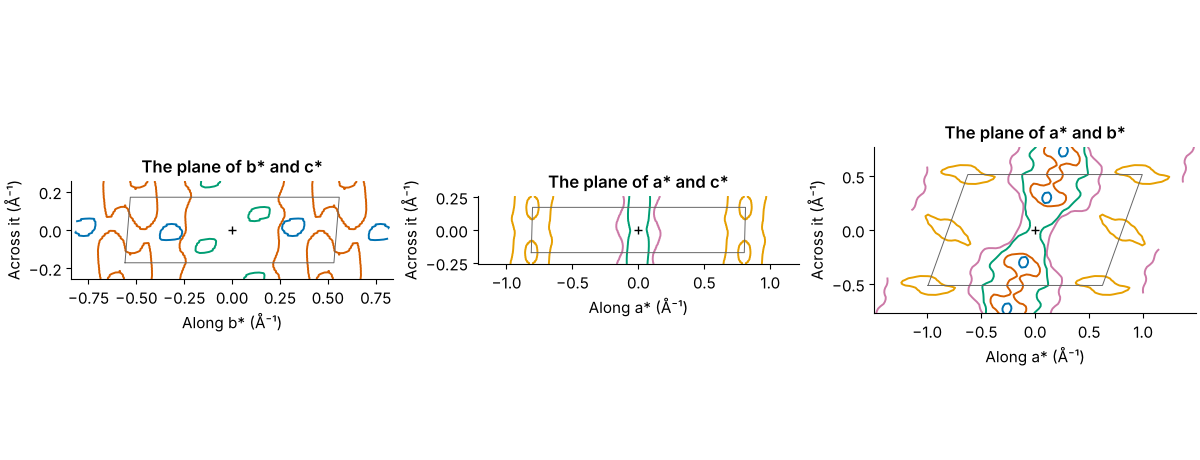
The Fermi surface of La2GaCu10Si5Sb6 (F1), cut by three planes through Γ, which the cross marks. The grey outline is one cell of the reciprocal lattice, whose a*, b* and c* lie along the Cartesian directions (−0.34, −0.94, −0.03), (−1.00, 0.00, −0.08) and (0.00, 0.00, −1.00). Colours tell the bands apart.

### Conduction

With one time τ between collisions, σ/τ = e² ∑ vv (−∂f/∂E) over a unit volume. At 300 K, in 10¹⁹ S/(m s), it is:

```
    8.207     0.000     0.000
    0.000    14.923     0.000
    0.000     0.000     4.939
```

Each principal value gives a plasma energy ħ√(σ/τε₀). With one free path λ instead, σ/λ is the same sum with each term over its speed. In 10¹⁴ S/m² it is:

```
    2.470     0.000    -0.043
    0.000     3.587     0.000
   -0.043     0.000     1.668
```

5 bands cross the Fermi level, with 0.33 states per eV and atom and a root mean square speed of 0.31×10⁶ m/s. The unscreened plasma energies along the principal axes are 1.6, 2.0 and 2.7 eV. The product of the resistivity and the free path is 39×10⁻¹⁶ Ω m², the inverse of the mean σ/λ, which is for grains side by side.

| T (K) | Fermi level (meV) | States per eV and atom | σ/τ (S/(m s)) | σ/τ on the coarser mesh | S (μV/K) | S on the coarser mesh |
| --- | --- | --- | --- | --- | --- | --- |
| 300 | −6 | 0.329 | 9.36×10¹⁹ | 6.96×10¹⁹ | +2.8 | +7.7 |
| 600 | −12 | 0.304 | 9.24×10¹⁹ | 6.95×10¹⁹ | +13.9 | +22.3 |
| 900 | −18 | 0.296 | 9.38×10¹⁹ | 7.06×10¹⁹ | +23.9 | +34.9 |

### Limits

The cell has an odd number of electrons, so without spin polarisation it must come out as a metal. A doubled cell or magnetic order may open a gap, and this calculation tried neither. Two bands touch within 0.1 eV of the Fermi level. The Fourier series rounds that crossing, which tends to make the density of states too high and the speeds too low. A mesh twice as coarse, on the same density, changes the mean σ/τ by 26%, and a Fourier series smooths the places where bands cross. Spin–orbit coupling is left out. The time between collisions wasn't calculated, since that needs the coupling to phonons, so no resistivity is predicted. One time for all carriers often gives a metal's Seebeck coefficient the wrong sign.

Further known sources of error: the form of the fit or interpolation.
